# Charges and bonding: Dy3Au4F13, polymorph S1

The nominal charges in Dy3Au4F13 are Dy +3, Au +1 and F -1.

It is one ordered structure, in space group Pm.

Bader's analysis divides space at the surfaces across which the electron density has no gradient, so that each nucleus has a basin. The basins were found in the density of all electrons, rebuilt from the projector-augmented waves, with the weights of Yu and Trinkle in critic2. The smooth valence density was then added up in them, since a grid can't resolve the cusps at the nuclei.

The cell has 40 atoms, and these vectors in Å, which fix the axes x, y and z and all fractional coordinates: a₁ = (4.3040, 0.0000, -0.0024); a₂ = (0.0000, 6.6738, 0.0000); a₃ = (-2.1504, 0.0000, 18.6549). The 4f electrons of Dy are kept in the core, so their levels, moments and transitions are left out. The density is that of r²SCAN+rVV10 in VASP at 600 eV, on a 6×4×2 mesh of k-points, and is tabulated on a grid of 64×96×270 points.

```
       N       E                     dE             d eps       ncg     rms          rms(c)
DAV:   1    -0.779090788598E+03   -0.77909E+03   -0.10080E+01 19368   0.206E+01    0.122E+01
DAV:   2    -0.779041949632E+03    0.48839E-01   -0.12111E+00 16728   0.123E+01    0.844E+00
DAV:   3    -0.779046234399E+03   -0.42848E-02   -0.24510E-01 21000   0.324E+00    0.552E+00
DAV:   4    -0.779046301890E+03   -0.67492E-04   -0.29629E-02 20248   0.281E+00    0.121E+00
DAV:   5    -0.779045450080E+03    0.85181E-03   -0.16105E-02 19440   0.153E+00    0.306E-01
DAV:   6    -0.779045475854E+03   -0.25774E-04   -0.32545E-03 20296   0.460E-01    0.219E-01
DAV:   7    -0.779045446117E+03    0.29737E-04   -0.30453E-04 18864   0.130E-01    0.149E-01
DAV:   8    -0.779045429792E+03    0.16326E-04   -0.10397E-04 15376   0.749E-02    0.529E-02
DAV:   9    -0.779045422787E+03    0.70047E-05   -0.28091E-05  9152   0.695E-02
   1 F= -.77904542E+03 E0= -.77904521E+03  d E =-.423408E-03
```

This is critic2's table, with the atoms in order of atomic number. Volumes are in bohr³, each of 0.14818 Å³. The last column has the valence electrons in each basin, and the columns cp, ncp and mult, which label the sites, aren't used. Nor are Pop and Lap, the sums of the whole density and its Laplacian, which the cusps spoil.

```
* Integrated atomic properties
# Integrable properties 1 to 4
# Id   cp   ncp   Name  Z   mult     Volume            Pop             Lap          electrons
  1    1    1      F    9   --   7.40643542E+01  9.80697680E+00 -2.91329516E-04  7.76371836E+00
  2    2    2      F    9   --   7.42175061E+01  9.79889879E+00 -1.69225020E+00  7.76492157E+00
  3    3    3      F    9   --   7.79029844E+01  9.92396773E+00 -1.56443624E-01  7.75329603E+00
  4    4    4      F    9   --   7.81128872E+01  9.87324247E+00  1.51536971E+00  7.75479544E+00
  5    5    5      F    9   --   7.38043419E+01  1.01207574E+01  5.42362650E-01  7.76114252E+00
  6    6    5      F    9   --   7.38043419E+01  1.01207574E+01  5.42362650E-01  7.76114252E+00
  7    7    6      F    9   --   7.39550706E+01  9.95706090E+00 -5.32659425E-02  7.76230851E+00
  8    8    6      F    9   --   7.39550706E+01  9.95706090E+00 -5.32659461E-02  7.76230851E+00
  9    9    7      F    9   --   8.30177038E+01  9.78701867E+00 -4.84609528E-02  7.78035584E+00
  10   10   8      F    9   --   8.31982578E+01  9.89518495E+00  1.07788086E+00  7.78165754E+00
  11   11   3      F    9   --   7.79029844E+01  9.92396773E+00 -1.56443623E-01  7.75329603E+00
  12   12   4      F    9   --   7.81128872E+01  9.87324247E+00  1.51536971E+00  7.75479544E+00
  13   13   9      F    9   --   8.58976393E+01  9.53853468E+00  2.00648517E+00  7.58626327E+00
  14   14   10     F    9   --   8.53647721E+01  9.80435262E+00 -4.04081666E-01  7.59070625E+00
  15   15   11     F    9   --   7.97420294E+01  9.72782568E+00 -8.93149214E-02  7.61054693E+00
  16   16   11     F    9   --   7.97420294E+01  9.72782568E+00 -8.93149211E-02  7.61054693E+00
  17   17   12     F    9   --   8.52221695E+01  9.78174656E+00 -3.07220187E+00  7.72159897E+00
  18   18   2      F    9   --   7.42175061E+01  9.79889879E+00 -1.69225020E+00  7.76492157E+00
  19   19   13     F    9   --   7.97136003E+01  9.61139226E+00 -1.27733092E-01  7.61108029E+00
  20   20   14     F    9   --   8.62850424E+01  9.59598434E+00 -4.94417626E+00  7.58953446E+00
  21   21   15     F    9   --   8.09279969E+01  1.00985358E+01  7.33270204E+00  7.77302814E+00
  22   22   16     F    9   --   8.07556005E+01  9.93844076E+00  5.12406949E-01  7.77166176E+00
  23   23   17     F    9   --   8.58171725E+01  9.61142392E+00 -1.01249546E+01  7.59457600E+00
  24   24   1      F    9   --   7.40643542E+01  9.80697680E+00 -2.91330121E-04  7.76371836E+00
  25   25   13     F    9   --   7.97136003E+01  9.61139226E+00 -1.27733090E-01  7.61108029E+00
  26   26   18     F    9   --   8.54016924E+01  9.75036758E+00  1.30067461E+00  7.72232389E+00
  27   27   19     Dy   66  --   8.52543805E+01  6.24090380E+01 -6.41618905E-01  6.69365715E+00
  28   28   20     Dy   66  --   8.50815332E+01  9.99302590E+01 -7.92698012E+00  6.69276163E+00
  29   29   21     Dy   66  --   8.18034639E+01  6.27694338E+01 -2.17569481E+00  6.69472159E+00
  30   30   22     Dy   66  --   8.19669249E+01  6.79848182E+01  5.87113152E-01  6.69551794E+00
  31   31   23     Dy   66  --   8.29026412E+01  6.05822656E+01  1.63662964E-01  6.68780407E+00
  32   32   24     Dy   66  --   8.27495468E+01  1.39184235E+02  1.96150066E+01  6.68721196E+00
  33   33   25     Au   79  --   1.11527498E+02  7.38156422E+01  3.10333269E-01  1.74687815E+01
  34   34   26     Au   79  --   1.11414853E+02  7.67657994E+01  8.35400311E-01  1.74643383E+01
  35   35   27     Au   79  --   1.34023823E+02  8.66256881E+01  3.32001923E-01  1.85418850E+01
  36   36   28     Au   79  --   1.42481988E+02  7.57191966E+01 -2.72062286E-01  1.88542981E+01
  37   37   29     Au   79  --   1.37798015E+02  8.56793170E+01 -4.06153010E-01  1.88248248E+01
  38   38   29     Au   79  --   1.37798015E+02  8.56793170E+01 -4.06153010E-01  1.88248248E+01
  39   39   30     Au   79  --   1.34121686E+02  8.18547253E+01 -2.35945491E+00  1.85423519E+01
  40   40   31     Au   79  --   1.41968447E+02  8.27192113E+01 -1.16854200E+00  1.88516800E+01
------------------------------------------------------------------------------------------------
  Sum                            3.61580641E+03  1.39716078E+03 -1.42905687E-11  3.87999984E+02
```

critic2 took 5.3 s, reading the grids included, with 16 threads (AMD EPYC).

The basins hold 388.000 of the cell's 388 valence electrons, and fill 535.81 of its 535.81 Å³. An atom's charge is the valence count that the calculation gives it, less the electrons N in its basin. Its radius is that of a sphere of the basin's volume.

| Site | Atoms | Fractional position | Valence | N | Charge (e) | Volume (Å³) | Radius (Å) |
| --- | --- | --- | --- | --- | --- | --- | --- |
| Dy1 | 1 | 0.164 0.000 0.208 | 9 | 6.694 | +2.306 | 12.63 | 1.44 |
| Dy2 | 1 | 0.452 0.500 0.786 | 9 | 6.693 | +2.307 | 12.61 | 1.44 |
| Dy3 | 1 | 0.459 0.000 0.038 | 9 | 6.695 | +2.305 | 12.12 | 1.43 |
| Dy4 | 1 | 0.918 0.500 0.956 | 9 | 6.696 | +2.304 | 12.15 | 1.43 |
| Dy5 | 1 | 0.022 0.000 0.864 | 9 | 6.688 | +2.312 | 12.28 | 1.43 |
| Dy6 | 1 | 0.655 0.500 0.129 | 9 | 6.687 | +2.313 | 12.26 | 1.43 |
| Au1 | 1 | 0.400 0.000 0.676 | 19 | 17.469 | +1.531 | 16.53 | 1.58 |
| Au2 | 1 | 0.222 0.500 0.317 | 19 | 17.464 | +1.536 | 16.51 | 1.58 |
| Au3 | 1 | 0.848 0.500 0.611 | 19 | 18.542 | +0.458 | 19.86 | 1.68 |
| Au4 | 1 | 0.277 0.000 0.472 | 19 | 18.854 | +0.146 | 21.11 | 1.71 |
| Au5 | 2 | 0.785 0.250 0.497 | 19 | 18.825 | +0.175 | 20.42 | 1.70 |
| Au6 | 1 | 0.734 0.000 0.383 | 19 | 18.542 | +0.458 | 19.87 | 1.68 |
| Au7 | 1 | 0.302 0.500 0.522 | 19 | 18.852 | +0.148 | 21.04 | 1.71 |
| F1 | 2 | 0.817 0.314 0.853 | 7 | 7.764 | -0.764 | 10.98 | 1.38 |
| F2 | 2 | 0.461 0.186 0.141 | 7 | 7.765 | -0.765 | 11.00 | 1.38 |
| F3 | 2 | 0.985 0.696 0.197 | 7 | 7.753 | -0.753 | 11.54 | 1.40 |
| F4 | 2 | 0.284 0.804 0.797 | 7 | 7.755 | -0.755 | 11.58 | 1.40 |
| F5 | 2 | 0.110 0.812 0.967 | 7 | 7.761 | -0.761 | 10.94 | 1.38 |
| F6 | 2 | 0.640 0.312 0.027 | 7 | 7.762 | -0.762 | 10.96 | 1.38 |
| F7 | 1 | 0.137 0.500 0.076 | 7 | 7.780 | -0.780 | 12.30 | 1.43 |
| F8 | 1 | 0.558 0.000 0.918 | 7 | 7.782 | -0.782 | 12.33 | 1.43 |
| F9 | 1 | 0.022 0.000 0.610 | 7 | 7.586 | -0.586 | 12.73 | 1.45 |
| F10 | 1 | 0.783 0.000 0.741 | 7 | 7.591 | -0.591 | 12.65 | 1.45 |
| F11 | 2 | 0.233 0.206 0.322 | 7 | 7.611 | -0.611 | 11.82 | 1.41 |
| F12 | 1 | 0.918 0.500 0.729 | 7 | 7.722 | -0.722 | 12.63 | 1.44 |
| F13 | 2 | 0.406 0.294 0.672 | 7 | 7.611 | -0.611 | 11.81 | 1.41 |
| F14 | 1 | 0.912 0.500 0.384 | 7 | 7.590 | -0.590 | 12.79 | 1.45 |
| F15 | 1 | 0.377 0.500 0.904 | 7 | 7.773 | -0.773 | 11.99 | 1.42 |
| F16 | 1 | 0.970 0.000 0.090 | 7 | 7.772 | -0.772 | 11.97 | 1.42 |
| F17 | 1 | 0.539 0.500 0.252 | 7 | 7.595 | -0.595 | 12.72 | 1.45 |
| F18 | 1 | 0.687 0.000 0.265 | 7 | 7.722 | -0.722 | 12.66 | 1.45 |

For an error bar the charges were found again in r²SCAN with lighter settings: 500 eV, a 3×2×1 mesh, a grid of 54×80×240 points and no rVV10.

```
* Integrated atomic properties
# Integrable properties 1 to 4
# Id   cp   ncp   Name  Z   mult     Volume            Pop             Lap          electrons
  1    1    1      F    9   --   7.39602474E+01  9.85677242E+00  9.47703483E-02  7.76471933E+00
  2    2    2      F    9   --   7.41508874E+01  1.00760827E+01 -1.11646849E-01  7.76608280E+00
  3    3    3      F    9   --   7.77780990E+01  9.75800490E+00 -6.22573735E-01  7.75375149E+00
  4    4    4      F    9   --   7.80281850E+01  9.70146257E+00  2.06280030E-01  7.75545479E+00
  5    5    5      F    9   --   7.37062322E+01  1.03132458E+01 -1.85665620E-02  7.76203047E+00
  6    6    5      F    9   --   7.37062322E+01  1.03132458E+01 -1.85665620E-02  7.76203047E+00
  7    7    6      F    9   --   7.38901005E+01  9.72034236E+00 -1.23552633E+00  7.76339650E+00
  8    8    6      F    9   --   7.38901005E+01  9.72034236E+00 -1.23552633E+00  7.76339650E+00
  9    9    7      F    9   --   8.29953918E+01  9.86745069E+00 -6.77053665E-01  7.78122414E+00
  10   10   8      F    9   --   8.31882024E+01  9.89864184E+00  3.00737442E+00  7.78288875E+00
  11   11   3      F    9   --   7.77780990E+01  9.75800490E+00 -6.22573735E-01  7.75375149E+00
  12   12   4      F    9   --   7.80281850E+01  9.70146257E+00  2.06280030E-01  7.75545479E+00
  13   13   9      F    9   --   8.62225777E+01  9.69036313E+00 -3.53810895E+00  7.58709656E+00
  14   14   10     F    9   --   8.53694585E+01  9.75765042E+00 -1.21190397E-01  7.58969955E+00
  15   15   11     F    9   --   7.94566435E+01  9.46486919E+00  1.64193686E+01  7.60884139E+00
  16   16   11     F    9   --   7.94566435E+01  9.46486919E+00  1.64193686E+01  7.60884139E+00
  17   17   12     F    9   --   8.53854180E+01  9.76523535E+00  7.16573749E-01  7.72469095E+00
  18   18   2      F    9   --   7.41508874E+01  1.00760827E+01 -1.11646849E-01  7.76608280E+00
  19   19   13     F    9   --   7.93842970E+01  9.56856553E+00  1.91221073E+00  7.60921765E+00
  20   20   14     F    9   --   8.66431571E+01  9.67962162E+00 -1.79436208E+01  7.59091817E+00
  21   21   15     F    9   --   8.09418075E+01  9.89269263E+00 -2.22073921E-01  7.77435236E+00
  22   22   16     F    9   --   8.07704803E+01  9.73230376E+00  5.60802485E+00  7.77305043E+00
  23   23   17     F    9   --   8.58917965E+01  9.63179544E+00 -3.90981299E+00  7.59420137E+00
  24   24   1      F    9   --   7.39602474E+01  9.85677242E+00  9.47703483E-02  7.76471933E+00
  25   25   13     F    9   --   7.93842970E+01  9.56856553E+00  1.91221073E+00  7.60921765E+00
  26   26   18     F    9   --   8.55673621E+01  9.80360890E+00 -2.16407369E+00  7.72617438E+00
  27   27   19     Dy   66  --   8.54356098E+01  9.64143792E+01 -1.18319574E+00  6.69145113E+00
  28   28   20     Dy   66  --   8.52610033E+01  5.90826418E+01  3.88817851E-01  6.69070031E+00
  29   29   21     Dy   66  --   8.19524790E+01  7.35149203E+01 -2.16122942E+00  6.69162082E+00
  30   30   22     Dy   66  --   8.21431256E+01  5.92069618E+01  3.05225418E-01  6.69270352E+00
  31   31   23     Dy   66  --   8.30733379E+01  6.20218648E+01  5.18240924E-01  6.68501958E+00
  32   32   24     Dy   66  --   8.29073578E+01  6.49957620E+01  1.77018174E+00  6.68446608E+00
  33   33   25     Au   79  --   1.11631125E+02  7.12746996E+01 -3.53485796E+00  1.74708723E+01
  34   34   26     Au   79  --   1.11461275E+02  1.27734790E+02 -1.55461881E+01  1.74657548E+01
  35   35   27     Au   79  --   1.34724571E+02  8.31573989E+01  1.05510685E+00  1.85532096E+01
  36   36   28     Au   79  --   1.42504955E+02  9.58860084E+01 -6.03358294E-01  1.88556149E+01
  37   37   29     Au   79  --   1.37148057E+02  7.60944024E+01  5.64474670E-01  1.88108004E+01
  38   38   29     Au   79  --   1.37148057E+02  7.60944024E+01  5.64474670E-01  1.88108004E+01
  39   39   30     Au   79  --   1.34736534E+02  7.87213808E+01  4.69399281E+00  1.85527695E+01
  40   40   31     Au   79  --   1.41993886E+02  7.55445002E+01 -8.76356609E-01  1.88529422E+01
------------------------------------------------------------------------------------------------
  Sum                            3.61580641E+03  1.35438217E+03 -5.24312815E-11  3.88000011E+02
```

critic2 took 2.8 s, reading the grids included, with 16 threads (AMD EPYC).

Then they were found with those settings in the hybrid HSE06.

```
       N       E                     dE             d eps       ncg     rms          rms(c)
DAV:   1    -0.236367813497E+03   -0.23637E+03   -0.59131E+00  2800   0.164E+01    0.142E+01
DAV:   2    -0.236450209184E+03   -0.82396E-01   -0.50962E-01  2908   0.449E+00    0.126E+01
DAV:   3    -0.236443093836E+03    0.71153E-02   -0.51491E-02  2924   0.154E+00    0.963E+00
DAV:   4    -0.236439465527E+03    0.36283E-02   -0.12688E-02  2308   0.809E-01    0.725E+00
DAV:   5    -0.236438049254E+03    0.14163E-02   -0.42082E-03  1300   0.468E-01    0.533E+00
DAV:   6    -0.236437334218E+03    0.71504E-03   -0.23012E-03  1052   0.357E-01    0.388E+00
DAV:   7    -0.236437016929E+03    0.31729E-03   -0.17629E-03   928   0.365E-01    0.297E+00
DAV:   8    -0.236436939191E+03    0.77738E-04   -0.20118E-03   952   0.329E-01    0.219E+00
DAV:   9    -0.236436923303E+03    0.15888E-04   -0.12825E-03   872   0.320E-01    0.170E+00
DAV:  10    -0.236436928952E+03   -0.56488E-05   -0.10563E-03   864   0.279E-01    0.126E+00
DAV:  11    -0.236436943471E+03   -0.14519E-04   -0.84898E-04   864   0.262E-01    0.988E-01
DAV:  12    -0.236436952949E+03   -0.94776E-05   -0.66781E-04   852   0.225E-01    0.730E-01
DAV:  13    -0.236436956809E+03   -0.38603E-05   -0.51549E-04   840   0.205E-01    0.583E-01
DAV:  14    -0.236436954305E+03    0.25037E-05   -0.40143E-04   840   0.175E-01
   1 F= -.23643695E+03 E0= -.23643695E+03  d E =-.465820E-49
```

```
* Integrated atomic properties
# Integrable properties 1 to 4
# Id   cp   ncp   Name  Z   mult     Volume            Pop             Lap          electrons
  1    1    1      F    9   --   7.39643383E+01  9.86315466E+00  8.91011707E-02  7.77042399E+00
  2    2    2      F    9   --   7.41557334E+01  1.00823774E+01 -1.27891264E-01  7.77178177E+00
  3    3    3      F    9   --   7.78670309E+01  9.76744035E+00 -5.13169286E-01  7.76280290E+00
  4    4    4      F    9   --   7.81180457E+01  9.71088971E+00  1.78695569E-01  7.76448387E+00
  5    5    5      F    9   --   7.37215122E+01  1.03193001E+01  1.43270799E-02  7.76728910E+00
  6    6    5      F    9   --   7.37215133E+01  1.03193003E+01  1.43263947E-02  7.76728913E+00
  7    7    6      F    9   --   7.39063937E+01  9.72660826E+00 -1.20590848E+00  7.76863017E+00
  8    8    6      F    9   --   7.39063943E+01  9.72660822E+00 -1.20591089E+00  7.76863018E+00
  9    9    7      F    9   --   8.30725339E+01  9.87403185E+00 -6.72994716E-01  7.78689215E+00
  10   10   8      F    9   --   8.32666006E+01  9.90520051E+00  3.01199295E+00  7.78854993E+00
  11   11   3      F    9   --   7.78670307E+01  9.76744044E+00 -5.13172665E-01  7.76280290E+00
  12   12   4      F    9   --   7.81180455E+01  9.71088979E+00  1.78695971E-01  7.76448386E+00
  13   13   9      F    9   --   8.69718373E+01  9.71113211E+00 -3.22613095E+00  7.60851491E+00
  14   14   10     F    9   --   8.56760054E+01  9.76941387E+00 -8.14326605E-02  7.60192268E+00
  15   15   11     F    9   --   7.98219629E+01  9.47988076E+00  1.74592090E+01  7.62410953E+00
  16   16   11     F    9   --   7.98219630E+01  9.47988074E+00  1.74592084E+01  7.62410955E+00
  17   17   12     F    9   --   8.56869499E+01  9.77969840E+00  6.39264000E-01  7.73908271E+00
  18   18   2      F    9   --   7.41557332E+01  1.00823774E+01 -1.27892473E-01  7.77178174E+00
  19   19   13     F    9   --   7.97519749E+01  9.58350575E+00  2.03442448E+00  7.62446899E+00
  20   20   14     F    9   --   8.73881143E+01  9.70041038E+00 -1.91890499E+01  7.61234010E+00
  21   21   15     F    9   --   8.10272848E+01  9.89937193E+00 -1.87354736E-01  7.78017222E+00
  22   22   16     F    9   --   8.08529061E+01  9.73905875E+00  5.34186583E+00  7.77887785E+00
  23   23   17     F    9   --   8.61954487E+01  9.64360767E+00 -2.21724328E+00  7.60641846E+00
  24   24   1      F    9   --   7.39643370E+01  9.86315457E+00  8.91020289E-02  7.77042395E+00
  25   25   13     F    9   --   7.97519742E+01  9.58350579E+00  2.03442459E+00  7.62446897E+00
  26   26   18     F    9   --   8.58774625E+01  9.81804690E+00 -2.07159541E+00  7.74054401E+00
  27   27   19     Dy   66  --   8.52553280E+01  9.63942191E+01 -1.34938139E+00  6.67164481E+00
  28   28   20     Dy   66  --   8.50824206E+01  5.90627656E+01  3.72483708E-01  6.67097161E+00
  29   29   21     Dy   66  --   8.18140256E+01  7.34971802E+01 -2.05614729E+00  6.67355786E+00
  30   30   22     Dy   66  --   8.20044790E+01  5.91893846E+01  2.53801387E-01  6.67458436E+00
  31   31   23     Dy   66  --   8.29252135E+01  6.20038356E+01  4.60345740E-01  6.66676486E+00
  32   32   24     Dy   66  --   8.27598837E+01  6.49777118E+01  1.71042482E+00  6.66623701E+00
  33   33   25     Au   79  --   1.10439122E+02  7.12178552E+01 -3.79778803E+00  1.74158232E+01
  34   34   26     Au   79  --   1.10273166E+02  1.27677867E+02 -1.84616043E+01  1.74106120E+01
  35   35   27     Au   79  --   1.34242231E+02  8.31519568E+01  1.16557335E+00  1.85495808E+01
  36   36   28     Au   79  --   1.42342900E+02  9.58736659E+01 -1.00749269E+00  1.88454295E+01
  37   37   29     Au   79  --   1.36978578E+02  7.60880592E+01  6.69381572E-01  1.88056788E+01
  38   38   29     Au   79  --   1.36978578E+02  7.60880594E+01  6.69380692E-01  1.88056788E+01
  39   39   30     Au   79  --   1.34246315E+02  7.87163278E+01  4.68306130E+00  1.85491417E+01
  40   40   31     Au   79  --   1.41835043E+02  7.55334531E+01 -5.16929646E-01  1.88430100E+01
------------------------------------------------------------------------------------------------
  Sum                            3.61580641E+03  1.35437863E+03 -8.41771097E-13  3.88000011E+02
```

The error bar is the root of the sum of the squares of the two changes in each element's mean. It covers the settings and the choice between these two functionals, and not the choice of how to divide space.

| Element | First run (e) | Lighter settings (e) | HSE06 (e) | ± |
| --- | --- | --- | --- | --- |
| Dy | +2.308 | +2.311 | +2.329 | 0.019 |
| Au | +0.578 | +0.578 | +0.597 | 0.018 |
| F | -0.711 | -0.711 | -0.721 | 0.010 |

Hirshfeld's rule divides space otherwise. It shares the density at each point among the atoms in proportion to their free, neutral densities, and usually gives smaller charges. Here it was applied to the smooth valence density of the first run.

```
* Integrated atomic properties
# Integrable properties 1 to 4
# Id   cp   ncp   Name  Z   mult     Volume            Pop             Lap          electrons
  1    1    1      F    9   --   5.26445517E+01  9.28250026E+00 -2.25568933E+00  7.23102084E+00
  2    2    2      F    9   --   5.26476912E+01  9.27322776E+00 -2.25141210E+00  7.23105075E+00
  3    3    3      F    9   --   5.61626167E+01  9.45218797E+00 -2.01542423E+00  7.27308493E+00
  4    4    4      F    9   --   5.61591629E+01  9.39995951E+00 -2.01757084E+00  7.27308600E+00
  5    5    5      F    9   --   5.20783210E+01  9.58738232E+00 -2.32185873E+00  7.21910075E+00
  6    6    5      F    9   --   5.20783210E+01  9.58738232E+00 -2.32185873E+00  7.21910075E+00
  7    7    6      F    9   --   5.20784036E+01  9.42251762E+00 -2.30669505E+00  7.21911381E+00
  8    8    6      F    9   --   5.20784036E+01  9.42251762E+00 -2.30669505E+00  7.21911381E+00
  9    9    7      F    9   --   5.60695319E+01  9.24656934E+00 -2.27885448E+00  7.23473050E+00
  10   10   8      F    9   --   5.60757763E+01  9.35343492E+00 -2.29390158E+00  7.23476637E+00
  11   11   3      F    9   --   5.61626167E+01  9.45218797E+00 -2.01542423E+00  7.27308493E+00
  12   12   4      F    9   --   5.61591629E+01  9.39995951E+00 -2.01757084E+00  7.27308600E+00
  13   13   9      F    9   --   6.68288755E+01  9.19819043E+00 -1.45906264E+00  7.24412585E+00
  14   14   10     F    9   --   6.22254898E+01  9.39365750E+00 -1.77513898E+00  7.17634569E+00
  15   15   11     F    9   --   5.99216553E+01  9.32093085E+00 -1.75849550E+00  7.20095955E+00
  16   16   11     F    9   --   5.99216553E+01  9.32093085E+00 -1.75849550E+00  7.20095955E+00
  17   17   12     F    9   --   5.97886598E+01  9.30490180E+00 -2.00778158E+00  7.24089326E+00
  18   18   2      F    9   --   5.26476912E+01  9.27322776E+00 -2.25141210E+00  7.23105075E+00
  19   19   13     F    9   --   5.98664927E+01  9.20395858E+00 -1.75447364E+00  7.20096187E+00
  20   20   14     F    9   --   6.69029257E+01  9.25249629E+00 -1.46036906E+00  7.24425693E+00
  21   21   15     F    9   --   5.49317696E+01  9.55465853E+00 -2.32335074E+00  7.22308728E+00
  22   22   16     F    9   --   5.49332515E+01  9.39600831E+00 -2.32068954E+00  7.22313054E+00
  23   23   17     F    9   --   6.22410297E+01  9.19665979E+00 -1.76403464E+00  7.17616011E+00
  24   24   1      F    9   --   5.26445517E+01  9.28250026E+00 -2.25568933E+00  7.23102084E+00
  25   25   13     F    9   --   5.98664927E+01  9.20395858E+00 -1.75447364E+00  7.20096187E+00
  26   26   18     F    9   --   5.98611325E+01  9.27374624E+00 -2.00972633E+00  7.24183227E+00
  27   27   19     Dy   66  --   1.67227300E+02  6.40806567E+01  7.26675704E+00  8.38910318E+00
  28   28   20     Dy   66  --   1.67162463E+02  1.01602802E+02  7.19289511E+00  8.38909565E+00
  29   29   21     Dy   66  --   1.52543844E+02  6.43853159E+01  6.98300092E+00  8.33321129E+00
  30   30   22     Dy   66  --   1.52544290E+02  6.95997795E+01  6.98558681E+00  8.33312342E+00
  31   31   23     Dy   66  --   1.59686282E+02  6.22263928E+01  7.14689044E+00  8.35566330E+00
  32   32   24     Dy   66  --   1.59686124E+02  1.40829026E+02  6.99079950E+00  8.35570778E+00
  33   33   25     Au   79  --   1.50201761E+02  7.47048145E+01  3.48197176E+00  1.83639934E+01
  34   34   26     Au   79  --   1.50368658E+02  7.76592940E+01  3.48334753E+00  1.83638699E+01
  35   35   27     Au   79  --   1.48291007E+02  8.68333368E+01  1.09471154E+00  1.87498071E+01
  36   36   28     Au   79  --   1.45421725E+02  7.57881735E+01  2.90486129E-01  1.89232987E+01
  37   37   29     Au   79  --   1.42943292E+02  8.57716355E+01  3.78651294E-01  1.89171874E+01
  38   38   29     Au   79  --   1.42943292E+02  8.57716355E+01  3.78651293E-01  1.89171874E+01
  39   39   30     Au   79  --   1.48531961E+02  8.20615861E+01  1.08833792E+00  1.87494779E+01
  40   40   31     Au   79  --   1.45278178E+02  8.27906784E+01  2.94061117E-01  1.89231718E+01
------------------------------------------------------------------------------------------------
  Sum                            3.61580641E+03  1.39716078E+03 -2.24778030E-09  3.87999984E+02
```

critic2 took 12.6 s, reading the grids included, with 16 threads (AMD EPYC).

| Element | Valence | Mean N | Hirshfeld charge (e) | Bader charge (e) |
| --- | --- | --- | --- | --- |
| Dy | 9 | 8.359 | +0.641 | +2.308 |
| Au | 19 | 18.739 | +0.261 | +0.578 |
| F | 7 | 7.228 | -0.228 | -0.711 |

The nominal charges are oxidation states that were assumed with the composition, and not calculated, so they need not be this structure's. Against them the mean Bader charges are Dy +2.31 for +3 (77%), Au +0.58 for +1 (58%) and F -0.71 for -1 (71%).

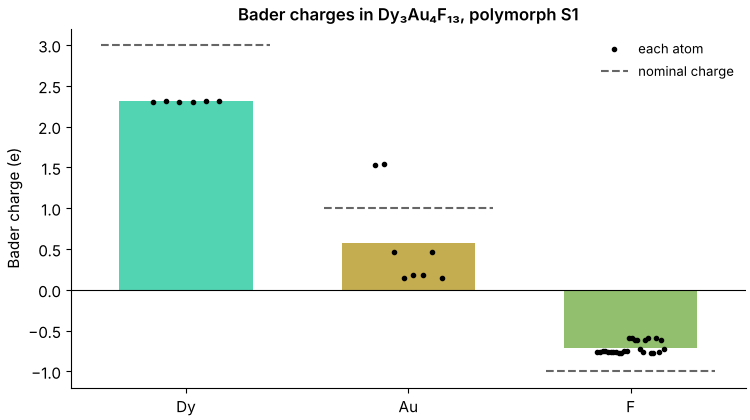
The Bader charge of each atom (dots) and each element's mean (bars), with the assumed nominal charges (dashed).

Neighbours are pairs with no third atom in the sphere that they span, and within 1.2 times either atom's nearest distance, with each distance scaled by the two covalent radii. A contact with under a fifth of the density of the densest one between the same elements is left out, as is one whose line dips twice. Along each pair's straight line the density of all electrons was interpolated, and its least value found. That lies close to the bond critical point of an unbent bond. It is low where closed shells touch, and higher where electrons are shared. Its place divides the distance into two radii.

| Pair | Distance (Å) | In the cell | Least density (e/Å³) | First radius (Å) | Second radius (Å) |
| --- | --- | --- | --- | --- | --- |
| Au1–F10 | 1.933 | 1 | 0.925 | 1.02 | 0.91 |
| Au2–F17 | 1.933 | 1 | 0.926 | 1.02 | 0.91 |
| Au1–F9 | 1.937 | 1 | 0.922 | 1.03 | 0.91 |
| Au2–F14 | 1.937 | 1 | 0.921 | 1.03 | 0.91 |
| Au1–F13 | 1.966 | 2 | 0.846 | 1.04 | 0.92 |
| Au2–F11 | 1.966 | 2 | 0.846 | 1.04 | 0.92 |
| Au3–F12 | 2.189 | 1 | 0.496 | 1.18 | 1.01 |
| Au6–F18 | 2.195 | 1 | 0.490 | 1.19 | 1.01 |
| Dy1–F3 | 2.171 | 2 | 0.526 | 1.17 | 1.00 |
| Dy2–F4 | 2.171 | 2 | 0.526 | 1.17 | 1.00 |
| Dy5–F4 | 2.219 | 2 | 0.459 | 1.20 | 1.02 |
| Dy6–F3 | 2.219 | 2 | 0.459 | 1.20 | 1.02 |
| Dy3–F6 | 2.243 | 2 | 0.429 | 1.21 | 1.03 |
| Dy4–F5 | 2.243 | 2 | 0.429 | 1.21 | 1.03 |
| Dy3–F5 | 2.267 | 2 | 0.404 | 1.22 | 1.04 |
| Dy4–F6 | 2.267 | 2 | 0.404 | 1.22 | 1.04 |
| Dy1–F2 | 2.268 | 2 | 0.404 | 1.20 | 1.07 |
| Dy2–F1 | 2.268 | 2 | 0.405 | 1.20 | 1.07 |
| Dy5–F1 | 2.276 | 2 | 0.393 | 1.23 | 1.05 |
| Dy6–F2 | 2.276 | 2 | 0.394 | 1.23 | 1.05 |
| Dy2–F15 | 2.282 | 1 | 0.395 | 1.21 | 1.07 |
| Dy1–F16 | 2.283 | 1 | 0.394 | 1.21 | 1.07 |
| Dy5–F5 | 2.293 | 2 | 0.381 | 1.22 | 1.08 |
| Dy6–F6 | 2.293 | 2 | 0.381 | 1.22 | 1.08 |
| Dy3–F2 | 2.298 | 2 | 0.377 | 1.22 | 1.08 |
| Dy4–F1 | 2.298 | 2 | 0.377 | 1.22 | 1.08 |
| Dy3–F16 | 2.300 | 1 | 0.373 | 1.22 | 1.08 |
| Dy4–F15 | 2.301 | 1 | 0.372 | 1.22 | 1.08 |
| Dy4–F7 | 2.334 | 1 | 0.347 | 1.24 | 1.10 |
| Dy3–F8 | 2.335 | 1 | 0.346 | 1.24 | 1.10 |
| Dy6–F7 | 2.341 | 1 | 0.336 | 1.24 | 1.10 |
| Dy5–F8 | 2.342 | 1 | 0.336 | 1.24 | 1.10 |
| Dy1–F18 | 2.377 | 1 | 0.303 | 1.26 | 1.12 |
| Dy2–F12 | 2.378 | 1 | 0.302 | 1.26 | 1.12 |
| Dy5–F8 | 2.406 | 1 | 0.284 | 1.28 | 1.13 |
| Dy6–F7 | 2.407 | 1 | 0.283 | 1.28 | 1.13 |
| Dy6–F17 | 2.419 | 1 | 0.250 | 1.31 | 1.11 |
| Dy3–F16 | 2.420 | 1 | 0.272 | 1.28 | 1.14 |
| Dy4–F15 | 2.420 | 1 | 0.272 | 1.28 | 1.14 |
| Dy5–F10 | 2.420 | 1 | 0.250 | 1.31 | 1.11 |
| Dy1–F18 | 2.421 | 1 | 0.270 | 1.28 | 1.14 |
| Dy2–F12 | 2.422 | 1 | 0.269 | 1.28 | 1.14 |
| Dy1–F11 | 2.530 | 2 | 0.197 | 1.34 | 1.19 |
| Dy2–F13 | 2.531 | 2 | 0.197 | 1.34 | 1.19 |
| Au3–Au5 | 2.708 | 2 | 0.396 | 1.38 | 1.33 |
| Au5–Au6 | 2.708 | 2 | 0.396 | 1.33 | 1.38 |
| Au4–Au6 | 2.713 | 1 | 0.385 | 1.36 | 1.36 |
| Au3–Au7 | 2.714 | 1 | 0.385 | 1.36 | 1.36 |
| Au3–Au7 | 2.721 | 1 | 0.381 | 1.36 | 1.36 |
| Au4–Au6 | 2.724 | 1 | 0.379 | 1.36 | 1.36 |
| Au4–Au5 | 2.748 | 2 | 0.353 | 1.37 | 1.37 |
| Au5–Au7 | 2.748 | 2 | 0.353 | 1.37 | 1.37 |
| Au4–Au5 | 2.779 | 2 | 0.332 | 1.39 | 1.39 |
| Au5–Au7 | 2.779 | 2 | 0.333 | 1.39 | 1.39 |

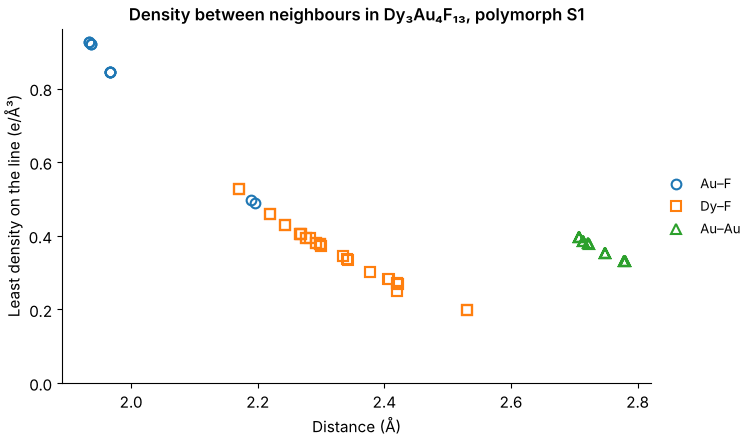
The least electron density on the straight line between each pair of neighbours, against their distance.

This is the density in e/Å³ along the densest contact of each pair of elements, against the share of the way from the first atom to the second.

| Share | Au–F, 1.93 Å | Dy–F, 2.17 Å | Au–Au, 2.71 Å |
| --- | --- | --- | --- |
| 0.15 | 95.6 | 65 | 23.4 |
| 0.20 | 27.2 | 19.2 | 9.89 |
| 0.25 | 12.8 | 7.85 | 4.43 |
| 0.30 | 6.77 | 4.25 | 2.02 |
| 0.35 | 3.6 | 2.42 | 1.01 |
| 0.40 | 2.01 | 1.37 | 0.596 |
| 0.45 | 1.26 | 0.818 | 0.432 |
| 0.50 | 0.969 | 0.573 | 0.396 |
| 0.55 | 0.942 | 0.531 | 0.452 |
| 0.60 | 1.13 | 0.657 | 0.634 |
| 0.65 | 1.57 | 0.994 | 1.07 |
| 0.70 | 2.36 | 1.66 | 2.08 |
| 0.75 | 3.7 | 2.88 | 4.47 |
| 0.80 | 5.83 | 5.07 | 9.86 |
| 0.85 | 8.77 | 8.51 | 23.4 |

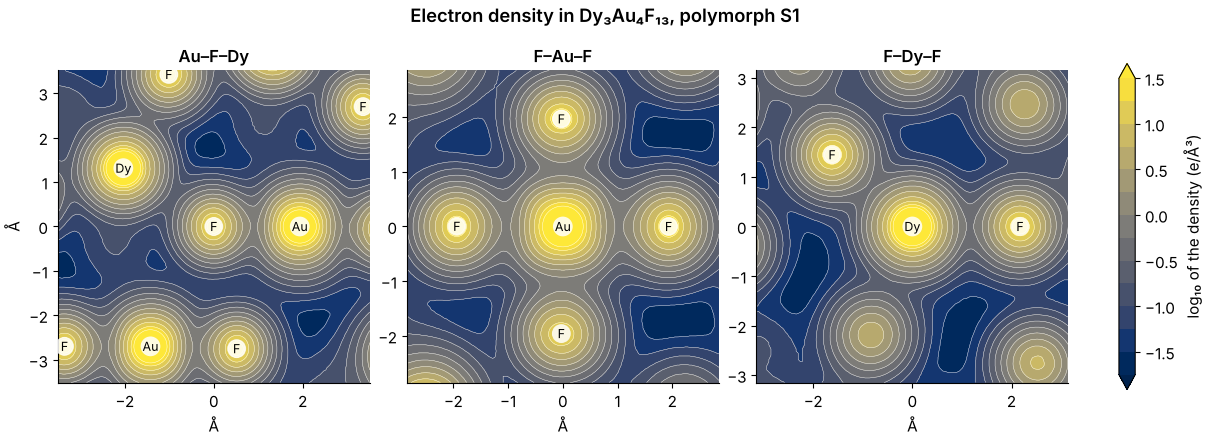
The density of all electrons in planes through Au–F–Dy, F–Au–F and F–Dy–F, with contours a quarter of a decade apart. Atoms within 0.35 Å of a plane are labelled.

The electron localisation function, ELF, is near 1 where electrons pair, 0.5 in a uniform gas, and near 0 between closed shells. It was found from the smooth valence orbitals on a grid of 28×40×120 points, so it is only qualitative near a nucleus, and means nothing inside the cores. These are its values along the same lines.

| Share | Au–F | Dy–F | Au–Au |
| --- | --- | --- | --- |
| 0.25 | 0.55 | 0.21 | 0.55 |
| 0.30 | 0.47 | 0.30 | 0.44 |
| 0.35 | 0.35 | 0.33 | 0.32 |
| 0.40 | 0.24 | 0.27 | 0.25 |
| 0.45 | 0.17 | 0.20 | 0.24 |
| 0.50 | 0.17 | 0.16 | 0.26 |
| 0.55 | 0.29 | 0.23 | 0.28 |
| 0.60 | 0.52 | 0.43 | 0.31 |
| 0.65 | 0.72 | 0.68 | 0.37 |
| 0.70 | 0.78 | 0.81 | 0.46 |
| 0.75 | 0.76 | 0.83 | 0.55 |

| Pair | Mean ELF where the density is least |
| --- | --- |
| Au–F | 0.20 |
| Dy–F | 0.13 |
| Au–Au | 0.23 |

Its maxima above 0.6 that lie over 0.45 Å from every nucleus mark bonding pairs, lone pairs, or the closed outer shell of an anion or a cation. One this close to a heavy atom can lie inside its core. In a void with almost no density the function is unreliable. Those over 0.5 Å beyond the nearest atom's covalent radius aren't listed. This is the highest beside each site.

| Nearest site | ELF | Fractional position | Distance (Å) | Next nearest | Its distance (Å) |
| --- | --- | --- | --- | --- | --- |
| F10 | 0.87 | 0.857 0.050 0.725 | 0.57 | Au1 | 2.10 |
| F17 | 0.86 | 0.643 0.525 0.267 | 0.52 | Au2 | 2.15 |
| F9 | 0.86 | 0.929 0.025 0.625 | 0.55 | Au1 | 2.15 |
| F14 | 0.86 | 0.821 0.550 0.375 | 0.53 | Au2 | 2.16 |
| F13 | 0.86 | 0.286 0.300 0.658 | 0.55 | Au1 | 2.08 |
| F11 | 0.86 | 0.143 0.200 0.342 | 0.57 | Au2 | 2.09 |
| F18 | 0.85 | 0.643 0.925 0.258 | 0.54 | Dy1 | 2.22 |
| F12 | 0.85 | 0.964 0.575 0.733 | 0.54 | Dy2 | 2.27 |
| F2 | 0.85 | 0.571 0.850 0.150 | 0.54 | F3 | 2.15 |
| F4 | 0.85 | 0.393 0.850 0.800 | 0.56 | F1 | 2.26 |
| F1 | 0.85 | 0.929 0.650 0.850 | 0.54 | F4 | 2.18 |
| F5 | 0.85 | 0.000 0.850 0.975 | 0.57 | F6 | 2.21 |
| F6 | 0.84 | 0.536 0.650 0.017 | 0.53 | F5 | 2.24 |
| F3 | 0.84 | 0.107 0.325 0.200 | 0.54 | Dy1 | 2.19 |
| F16 | 0.84 | 0.929 0.925 0.083 | 0.54 | Dy3 | 2.16 |
| F15 | 0.84 | 0.393 0.575 0.917 | 0.56 | F5 | 2.27 |
| F7 | 0.84 | 0.179 0.575 0.083 | 0.55 | Dy6 | 2.19 |
| F8 | 0.84 | 0.607 0.925 0.917 | 0.55 | Dy5 | 2.19 |
| Au2 | 0.69 | 0.179 0.450 0.333 | 0.50 | F14 | 1.61 |
| Au1 | 0.69 | 0.321 0.050 0.667 | 0.50 | F9 | 1.61 |
| Au6 | 0.64 | 0.714 0.000 0.358 | 0.46 | F18 | 1.74 |
| Au3 | 0.64 | 0.857 0.500 0.642 | 0.57 | F12 | 1.62 |
| Au5 | 0.64 | 0.786 0.675 0.500 | 0.50 | Au3 | 2.38 |
| Au4 | 0.64 | 0.393 0.000 0.475 | 0.50 | Au5 | 2.38 |
| Au7 | 0.63 | 0.179 0.500 0.525 | 0.54 | Au3 | 2.28 |

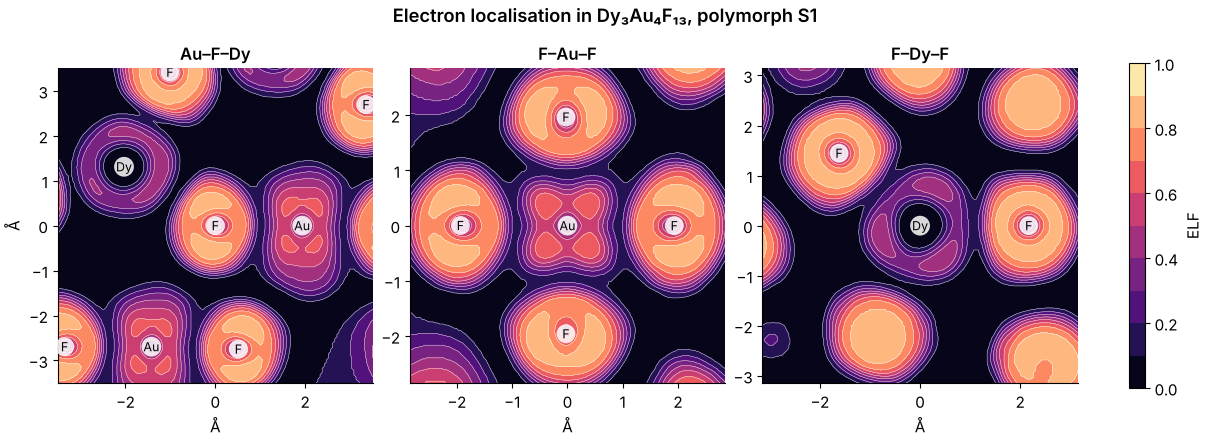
The electron localisation function of the valence electrons in planes through Au–F–Dy, F–Au–F and F–Dy–F. Atoms within 0.35 Å of a plane are labelled, and values inside their cores mean nothing. Any specks or ragged edges where the density is low are numerical noise.

VASP averages an electron's electrostatic energy in the smooth density over a small sphere round each nucleus. Between atoms of one element, a lower energy tends to bind the core electrons more tightly. It isn't a core level, which also feels exchange and correlation, and the true shape of the atom's own shells inside its sphere. So calculated core levels can split by more or less. These are VASP's values in eV, with the atoms in order of atomic number.

```
 average (electrostatic) potential at core
       1-118.2900       2-118.2839       3-117.7885       4-117.7937       5-118.3612
       6-118.3612       7-118.3600       8-118.3600       9-117.8476      10-117.8489
      11-117.7885      12-117.7937      13-119.7056      14-119.4041      15-119.9748
      16-119.9748      17-118.8095      18-118.2839      19-119.9791      20-119.7047
      21-118.1550      22-118.1506      23-119.4033      24-118.2900      25-119.9791
      26-118.7884      27 -37.8698      28 -37.8766      29 -37.5251      30 -37.5275
      31 -37.5099      32 -37.5060      33 -98.3344      34 -98.3312      35 -96.3252
      36 -96.4572      37 -96.5719      38 -96.5719      39 -96.3244      40 -96.4568
```

| Site | Energy at the core (eV) | Below the element's mean (eV) | Madelung potential of the Bader charges (V) | Of the nominal charges (V) |
| --- | --- | --- | --- | --- |
| Dy1 | -37.870 | +0.23 | -22.58 | -35.20 |
| Dy2 | -37.877 | +0.24 | -22.59 | -35.18 |
| Dy3 | -37.525 | -0.11 | -22.78 | -37.17 |
| Dy4 | -37.528 | -0.11 | -22.77 | -37.16 |
| Dy5 | -37.510 | -0.13 | -22.95 | -37.72 |
| Dy6 | -37.506 | -0.13 | -22.96 | -37.73 |
| Au1 | -98.334 | +1.41 | -15.64 | -15.34 |
| Au2 | -98.331 | +1.41 | -15.68 | -15.37 |
| Au3 | -96.325 | -0.60 | -3.88 | +2.87 |
| Au4 | -96.457 | -0.46 | +1.45 | +14.46 |
| Au5 | -96.572 | -0.35 | +1.23 | +14.79 |
| Au6 | -96.324 | -0.60 | -3.87 | +2.89 |
| Au7 | -96.457 | -0.46 | +1.43 | +14.45 |
| F1 | -118.290 | -0.38 | +7.90 | +3.06 |
| F2 | -118.284 | -0.39 | +7.90 | +3.04 |
| F3 | -117.788 | -0.88 | +7.12 | +1.89 |
| F4 | -117.794 | -0.88 | +7.13 | +1.91 |
| F5 | -118.361 | -0.31 | +8.00 | +2.88 |
| F6 | -118.360 | -0.31 | +8.01 | +2.88 |
| F7 | -117.848 | -0.82 | +7.30 | +1.64 |
| F8 | -117.849 | -0.82 | +7.31 | +1.65 |
| F9 | -119.706 | +1.03 | +7.29 | +17.45 |
| F10 | -119.404 | +0.73 | +5.41 | +1.16 |
| F11 | -119.975 | +1.30 | +6.49 | +10.23 |
| F12 | -118.809 | +0.14 | +6.02 | +6.03 |
| F13 | -119.979 | +1.31 | +6.50 | +10.26 |
| F14 | -119.705 | +1.03 | +7.31 | +17.47 |
| F15 | -118.155 | -0.52 | +7.58 | +2.47 |
| F16 | -118.151 | -0.52 | +7.57 | +2.46 |
| F17 | -119.403 | +0.73 | +5.45 | +1.14 |
| F18 | -118.788 | +0.12 | +6.02 | +5.99 |

The Madelung potentials are Ewald sums over point charges at the other nuclei. A higher one binds electrons more tightly, but it leaves out the atom's own charge and the shapes of its neighbours, so it need not follow small shifts. Their energy, E = ½ Σ qV, is -6.23 eV per atom with the Bader charges and -9.46 with the nominal ones.
